# Inelastic neutron scattering: Lu9Nb2Tl, polymorph F3

Lu9Nb2Tl is treated as an alloy, with no charges.

The phonons here are calculated in the learned interatomic potential that was used for the structure search.

A neutron that creates a phonon loses that phonon's energy, so the scattering at each momentum transfer Q maps the spectrum. For one mode of angular frequency ω and eigenvector e, the strength is |Σ b·exp(−Q·U·Q/2)·(Q·e)/√m|²·(n + 1)·ħ/(2ω). Σ runs over the primitive cell's N atoms, b is the natural element's coherent scattering length in pymatgen's table, U the atom's mean square displacement, m its mass and n the mode's occupation. The dynamical matrix is taken at Q with the atoms' positions in its phases, so e already holds the phase factor through which the atoms interfere. S(Q, E) is the sum of the strengths in an energy bin, averaged over the directions of Q, and divided by N and by the bin's width. Modes under 0.1 THz are left out.

Polymorph F3 is an ensemble of orderings. This covers ordering F3-1 (Pmm2, 48 atoms) and ordering F3-153 (Pmm2, 48 atoms), which stand for 77% and 21% of its weight at 300 K, each for itself and for any uncalculated orderings that are assigned to it.

## Ordering F3-1

The phonons are the learned potential's, from a supercell of 2688 atoms. In each of 40 shells of Q, 0.25 1/Å thick, 100 vectors were drawn at random. The table gives S(Q, E) in thousandths of fm² per meV and atom, averaged over ranges of Q in 1/Å. Empty rows are skipped. Below the optical modes the scattering comes from few of the vectors, and is the least sure. Warming fills the low modes, but its thermal factor also weakens every one-phonon line, so the warm spectrum can lie under the cold one at high energies.

| Energy (meV) | 20 K, Q 0 to 2 | 20 K, Q 2 to 4 | 20 K, Q 4 to 6 | 20 K, Q 6 to 8 | 20 K, Q 8 to 10 | 300 K, Q 2 to 10 |
| --- | --- | --- | --- | --- | --- | --- |
| 0.0 to 0.6 | 0.0 | 0.0 | 0.0 | 0.2 | 38.6 | 63.5 |
| 0.6 to 1.3 | 0.1 | 2.2 | 56.1 | 33.6 | 13.9 | 238.4 |
| 1.3 to 1.9 | 0.1 | 16.6 | 27.2 | 20.3 | 42.6 | 182.6 |
| 1.9 to 2.5 | 0.1 | 22.0 | 25.2 | 55.6 | 52.7 | 229.9 |
| 2.5 to 3.2 | 0.2 | 15.5 | 53.6 | 89.4 | 111.0 | 326.4 |
| 3.2 to 3.8 | 0.2 | 23.8 | 59.0 | 130.1 | 127.0 | 379.3 |
| 3.8 to 4.4 | 0.5 | 28.8 | 88.2 | 110.1 | 221.2 | 432.1 |
| 4.4 to 5.1 | 2.5 | 79.9 | 203.4 | 390.3 | 577.9 | 1038.2 |
| 5.1 to 5.7 | 2.1 | 51.7 | 135.6 | 227.6 | 408.0 | 634.1 |
| 5.7 to 6.3 | 3.1 | 41.2 | 119.4 | 212.0 | 362.1 | 520.1 |
| 6.3 to 7.0 | 5.8 | 57.8 | 148.4 | 307.3 | 511.2 | 667.9 |
| 7.0 to 7.6 | 5.9 | 66.2 | 170.0 | 352.0 | 547.8 | 701.0 |
| 7.6 to 8.3 | 9.7 | 89.1 | 219.4 | 421.5 | 669.2 | 809.3 |
| 8.3 to 8.9 | 12.2 | 92.3 | 256.3 | 449.5 | 713.3 | 829.0 |
| 8.9 to 9.5 | 8.9 | 69.9 | 196.4 | 350.5 | 548.1 | 609.9 |
| 9.5 to 10.2 | 7.6 | 50.5 | 148.8 | 273.7 | 423.6 | 449.8 |
| 10.2 to 10.8 | 6.1 | 40.9 | 111.9 | 207.2 | 337.8 | 333.5 |
| 10.8 to 11.4 | 6.3 | 40.8 | 114.9 | 201.7 | 326.8 | 311.1 |
| 11.4 to 12.1 | 6.8 | 38.9 | 92.5 | 201.8 | 304.7 | 276.9 |
| 12.1 to 12.7 | 7.1 | 40.7 | 107.9 | 207.5 | 306.1 | 278.2 |
| 12.7 to 13.3 | 7.8 | 43.5 | 120.6 | 212.9 | 349.5 | 293.9 |
| 13.3 to 14.0 | 8.6 | 47.4 | 131.3 | 240.9 | 360.1 | 307.4 |
| 14.0 to 14.6 | 6.2 | 33.1 | 86.2 | 175.4 | 260.7 | 212.1 |
| 14.6 to 15.2 | 3.9 | 21.9 | 55.3 | 111.6 | 176.6 | 133.1 |
| 15.2 to 15.9 | 2.6 | 16.8 | 42.6 | 84.6 | 123.7 | 97.3 |
| 15.9 to 16.5 | 1.9 | 13.8 | 32.9 | 60.9 | 100.0 | 73.1 |
| 16.5 to 17.1 | 1.1 | 6.9 | 18.7 | 37.3 | 52.1 | 40.9 |
| 17.1 to 17.8 | 1.5 | 9.2 | 22.2 | 39.9 | 68.8 | 48.1 |
| 17.8 to 18.4 | 1.0 | 7.1 | 16.5 | 34.9 | 56.3 | 37.8 |
| 18.4 to 19.0 | 0.9 | 4.8 | 10.1 | 24.5 | 31.8 | 23.6 |
| 19.0 to 19.7 | 1.5 | 9.7 | 24.5 | 44.6 | 69.0 | 49.1 |
| 19.7 to 20.3 | 1.1 | 6.5 | 16.9 | 31.5 | 46.7 | 33.5 |
| 20.3 to 21.0 | 0.5 | 2.6 | 7.2 | 13.3 | 20.4 | 14.3 |
| 21.0 to 21.6 | 0.7 | 3.3 | 9.6 | 13.2 | 26.0 | 16.7 |
| 21.6 to 22.2 | 1.5 | 6.2 | 14.3 | 27.6 | 46.3 | 28.7 |
| 22.2 to 22.9 | 2.1 | 6.9 | 18.6 | 32.1 | 54.2 | 34.4 |
| 22.9 to 23.5 | 1.0 | 2.6 | 7.6 | 15.1 | 24.5 | 14.9 |
| 23.5 to 24.1 | 1.5 | 5.8 | 15.6 | 30.0 | 48.2 | 29.2 |
| 24.1 to 24.8 | 0.4 | 1.2 | 2.8 | 6.5 | 9.9 | 5.9 |

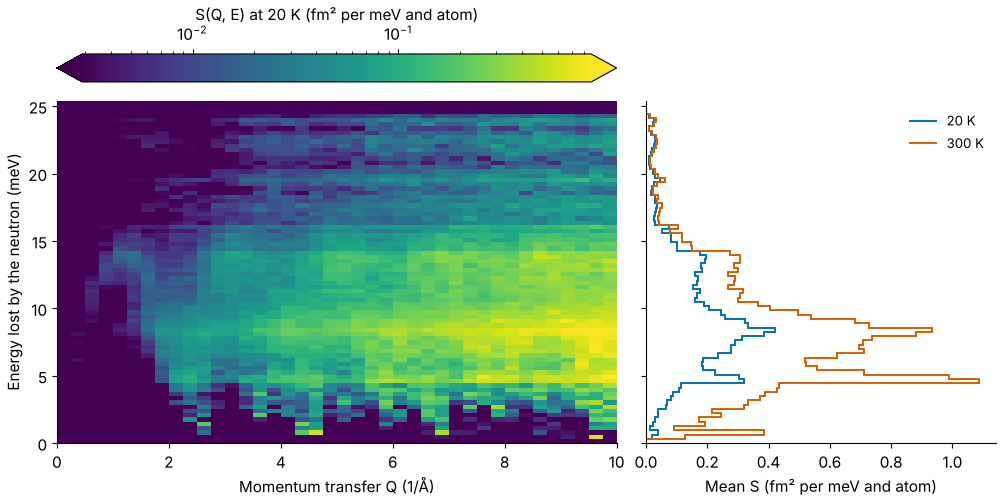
The coherent one-phonon scattering by a powder of ordering F3-1 at 20 K (left, on a logarithmic scale), and its mean over Q from 2 to 10 1/Å at two temperatures (right). The speckle comes from sampling 100 vectors in each shell of Q.

These are the peaks of the mean spectrum at 20 K. A peak is a bin, 0.32 meV wide, that stands over three combined standard errors above the dip between it and any higher one. The search starts after the first bin that lies wholly above 0.1 THz, and at most the ten highest are listed.

| Energy (meV) | THz | S (fm² per meV and atom) | Standard error of S over ten batches of directions |
| --- | --- | --- | --- |
| 4.6 | 1.11 | 0.3208 | ±0.0080 |
| 8.4 | 2.03 | 0.4216 | ±0.0094 |
| 13.8 | 3.34 | 0.1957 | ±0.0035 |
| 16.0 | 3.88 | 0.0748 | ±0.0014 |
| 17.6 | 4.26 | 0.0371 | ±0.0017 |
| 19.5 | 4.72 | 0.0468 | ±0.0014 |
| 22.4 | 5.41 | 0.0281 | ±0.0009 |
| 24.0 | 5.80 | 0.0275 | ±0.0010 |

## Ordering F3-153

The phonons are the learned potential's, from a supercell of 2688 atoms. In each of 40 shells of Q, 0.25 1/Å thick, 100 vectors were drawn at random. The table gives S(Q, E) in thousandths of fm² per meV and atom, averaged over ranges of Q in 1/Å. Empty rows are skipped. Below the optical modes the scattering comes from few of the vectors, and is the least sure. Warming fills the low modes, but its thermal factor also weakens every one-phonon line, so the warm spectrum can lie under the cold one at high energies.

| Energy (meV) | 20 K, Q 0 to 2 | 20 K, Q 2 to 4 | 20 K, Q 4 to 6 | 20 K, Q 6 to 8 | 20 K, Q 8 to 10 | 300 K, Q 2 to 10 |
| --- | --- | --- | --- | --- | --- | --- |
| 0.0 to 0.6 | 0.0 | 0.0 | 0.0 | 0.2 | 28.7 | 46.2 |
| 0.6 to 1.3 | 0.1 | 1.8 | 68.9 | 33.5 | 5.7 | 262.0 |
| 1.3 to 1.9 | 0.1 | 17.2 | 24.7 | 31.5 | 28.0 | 183.2 |
| 1.9 to 2.5 | 0.1 | 22.4 | 22.9 | 51.6 | 80.9 | 250.8 |
| 2.5 to 3.1 | 0.2 | 14.8 | 58.6 | 89.1 | 110.6 | 333.7 |
| 3.1 to 3.8 | 0.3 | 23.3 | 57.9 | 135.5 | 122.8 | 379.1 |
| 3.8 to 4.4 | 0.7 | 33.0 | 98.1 | 128.5 | 248.8 | 485.5 |
| 4.4 to 5.0 | 1.9 | 68.4 | 184.9 | 333.0 | 488.9 | 901.5 |
| 5.0 to 5.7 | 2.0 | 52.3 | 129.5 | 240.2 | 426.9 | 653.8 |
| 5.7 to 6.3 | 3.7 | 47.4 | 132.6 | 237.8 | 413.0 | 587.9 |
| 6.3 to 6.9 | 5.8 | 59.9 | 155.8 | 321.8 | 526.4 | 695.0 |
| 6.9 to 7.6 | 6.3 | 69.1 | 172.6 | 350.3 | 533.5 | 696.6 |
| 7.6 to 8.2 | 9.9 | 89.7 | 226.7 | 431.5 | 681.6 | 828.9 |
| 8.2 to 8.8 | 12.4 | 94.5 | 262.3 | 460.8 | 753.4 | 861.8 |
| 8.8 to 9.4 | 8.4 | 66.7 | 184.9 | 329.3 | 505.4 | 572.9 |
| 9.4 to 10.1 | 6.8 | 47.7 | 136.7 | 262.1 | 397.8 | 424.4 |
| 10.1 to 10.7 | 6.7 | 44.0 | 126.5 | 222.0 | 366.5 | 363.3 |
| 10.7 to 11.3 | 6.1 | 39.8 | 109.0 | 201.4 | 321.4 | 307.1 |
| 11.3 to 12.0 | 6.4 | 40.5 | 98.6 | 199.1 | 310.0 | 283.9 |
| 12.0 to 12.6 | 7.2 | 39.5 | 101.7 | 204.3 | 303.4 | 273.3 |
| 12.6 to 13.2 | 7.7 | 43.0 | 118.5 | 218.5 | 352.2 | 295.7 |
| 13.2 to 13.9 | 8.7 | 47.6 | 132.1 | 242.6 | 359.0 | 307.7 |
| 13.9 to 14.5 | 7.4 | 39.0 | 103.2 | 194.0 | 296.0 | 242.0 |
| 14.5 to 15.1 | 4.5 | 23.7 | 61.8 | 118.9 | 193.3 | 144.9 |
| 15.1 to 15.7 | 3.1 | 18.7 | 44.9 | 94.6 | 139.0 | 107.0 |
| 15.7 to 16.4 | 1.9 | 14.0 | 35.3 | 69.0 | 107.8 | 80.4 |
| 16.4 to 17.0 | 1.0 | 6.6 | 17.1 | 31.4 | 49.0 | 36.9 |
| 17.0 to 17.6 | 1.3 | 8.1 | 20.6 | 39.2 | 63.3 | 45.0 |
| 17.6 to 18.3 | 1.0 | 6.9 | 15.6 | 34.3 | 51.8 | 36.1 |
| 18.3 to 18.9 | 0.7 | 4.7 | 10.9 | 22.2 | 30.1 | 22.4 |
| 18.9 to 19.5 | 0.9 | 7.4 | 17.6 | 31.9 | 49.6 | 35.2 |
| 19.5 to 20.2 | 1.6 | 8.0 | 21.9 | 43.6 | 63.1 | 44.8 |
| 20.2 to 20.8 | 0.6 | 3.2 | 7.9 | 14.6 | 23.5 | 16.3 |
| 20.8 to 21.4 | 0.4 | 2.6 | 6.8 | 10.3 | 17.3 | 12.1 |
| 21.4 to 22.0 | 1.2 | 4.8 | 12.6 | 22.3 | 39.3 | 24.1 |
| 22.0 to 22.7 | 1.7 | 6.2 | 16.1 | 27.6 | 49.7 | 30.2 |
| 22.7 to 23.3 | 1.6 | 5.0 | 12.6 | 24.5 | 39.0 | 24.6 |
| 23.3 to 23.9 | 1.8 | 5.7 | 16.6 | 32.1 | 53.0 | 31.6 |
| 23.9 to 24.6 | 0.8 | 2.7 | 6.6 | 12.5 | 19.2 | 12.0 |

These are the peaks of the mean spectrum at 20 K. A peak is a bin, 0.31 meV wide, that stands over three combined standard errors above the dip between it and any higher one. The search starts after the first bin that lies wholly above 0.1 THz, and at most the ten highest are listed.

| Energy (meV) | THz | S (fm² per meV and atom) | Standard error of S over ten batches of directions |
| --- | --- | --- | --- |
| 4.9 | 1.18 | 0.2876 | ±0.0151 |
| 8.3 | 2.02 | 0.4156 | ±0.0077 |
| 13.4 | 3.24 | 0.2093 | ±0.0047 |
| 17.5 | 4.23 | 0.0357 | ±0.0020 |
| 19.7 | 4.76 | 0.0405 | ±0.0013 |
| 22.2 | 5.37 | 0.0275 | ±0.0017 |
| 23.5 | 5.67 | 0.0279 | ±0.0011 |

## Limits

As a test, six supercells were drawn from the harmonic phonons' own distribution of displacements, with zero-point motion. This is the rms force that the harmonic constants miss in them, as a share of the whole, at the first of 100, 300 and 600 K where it passes 40%. The test's supercell is smaller than the phonons', and has harmonic constants of its own. A large share need not shift an element's mean frequency much.

| T (K) | All atoms of ordering F3-1 | Nb | Lu | Tl |
| --- | --- | --- | --- | --- |
| 600 | 33% | 43% | 27% | 37% |

| T (K) | All atoms of ordering F3-153 | Lu | Tl | Nb |
| --- | --- | --- | --- | --- |
| 600 | 34% | 27% | 34% | 44% |

The bars cover the sampling alone. Incoherent scattering, absorption, scattering by several phonons and the modes' widths are left out, as is which Q and E an instrument can reach. For Nb in ordering F3-1 43% of the rms force isn't harmonic at 600 K, so that element's motion is rough from there. For Nb in ordering F3-153 44% of the rms force isn't harmonic at 600 K, so that element's motion is rough from there.
